# Thermoelectric transport: Na15TaVSbO15, polymorph F1

The bands are VASP's, in r²SCAN, with a Hubbard U where the polymorph has one.

The nominal charges in Na15TaVSbO15 are Na +1, Ta +5, V +5, Sb +5 and O -2.

## Thermoelectric transport in Na15TaVSbO15 (F1)

The values are those of state F1-1, which stands for the polymorph. The bands, and any rates of scattering, are those of the calculation of the carriers.

### From the bands alone

The Seebeck coefficient S is the mean entropy that a carrier takes with it, over its charge. It depends on how the time between collisions changes with energy, and not on its size, so with few carriers, all of one kind, the bands nearly settle it. Rigid bands are filled to each doping. Two simple models show how much it hangs on the scattering: one time for all carriers, and a rate in proportion to the density of states, as sound waves give. σ/τ is the conductivity for each second of that one time. A mean S is tr(σS)/tr σ, in which each direction counts by its conductivity, so off-diagonal terms can put it outside the three entries shown. The second model's rate can turn the sign of S, which is that model's doing and no prediction. Where heat excites about as many carriers as the doping gives, electrons and holes cancel in S, which then hangs on the gap and on the ratio of their times.

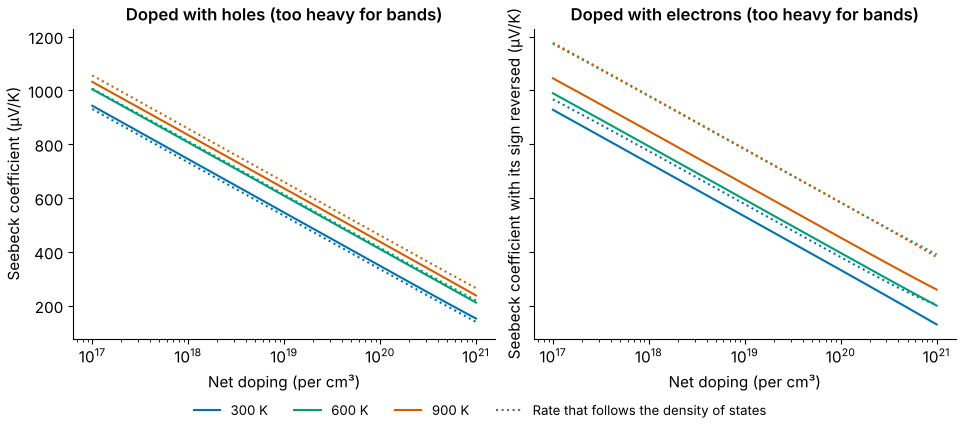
The Seebeck coefficient of Na15TaVSbO15 (F1) from its bands alone, for grains side by side. Solid lines give every carrier the same time between collisions, and dotted ones a rate of scattering in proportion to the density of states. Where the carriers are too heavy for bands, the values are only formal.

With holes, which are too heavy for band transport, so that these are formal values, BoltzTraP2's sums give the following, with S in μV/K:

| T (K) | Net doping per cm³ | Fermi level into the band (eV) | S xx | S yy | S zz | Mean S | Mean S in the second model | σ/τ (S/(m s)) |
| --- | --- | --- | --- | --- | --- | --- | --- | --- |
| 300 | 10¹⁷ | −0.245 | +975 | +1015 | +935 | +943 | +931 | 1.25×10¹⁴ |
| 300 | 3×10¹⁷ | −0.217 | +881 | +920 | +840 | +848 | +836 | 3.74×10¹⁴ |
| 300 | 10¹⁸ | −0.186 | +777 | +816 | +736 | +744 | +732 | 1.25×10¹⁵ |
| 300 | 3×10¹⁸ | −0.157 | +682 | +722 | +642 | +650 | +637 | 3.74×10¹⁵ |
| 300 | 10¹⁹ | −0.126 | +579 | +618 | +538 | +546 | +534 | 1.24×10¹⁶ |
| 300 | 3×10¹⁹ | −0.097 | +484 | +524 | +443 | +451 | +439 | 3.71×10¹⁶ |
| 300 | 10²⁰ | −0.066 | +381 | +421 | +340 | +348 | +335 | 1.22×10¹⁷ |
| 300 | 3×10²⁰ | −0.036 | +288 | +330 | +246 | +253 | +241 | 3.47×10¹⁷ |
| 300 | 10²¹ | −0.001 | +190 | +234 | +144 | +152 | +140 | 9.77×10¹⁷ |
| 600 | 10¹⁷ | −0.541 | +1022 | +1040 | +999 | +1004 | +1006 | 5.86×10¹³ |
| 600 | 3×10¹⁷ | −0.484 | +928 | +945 | +905 | +910 | +914 | 1.76×10¹⁴ |
| 600 | 10¹⁸ | −0.422 | +824 | +841 | +802 | +807 | +811 | 5.87×10¹⁴ |
| 600 | 3×10¹⁸ | −0.365 | +729 | +747 | +707 | +712 | +717 | 1.76×10¹⁵ |
| 600 | 10¹⁹ | −0.303 | +626 | +643 | +603 | +608 | +613 | 5.86×10¹⁵ |
| 600 | 3×10¹⁹ | −0.246 | +531 | +548 | +509 | +514 | +518 | 1.75×10¹⁶ |
| 600 | 10²⁰ | −0.183 | +427 | +444 | +405 | +410 | +415 | 5.80×10¹⁶ |
| 600 | 3×10²⁰ | −0.125 | +332 | +349 | +310 | +315 | +321 | 1.70×10¹⁷ |
| 600 | 10²¹ | −0.059 | +227 | +242 | +207 | +211 | +219 | 5.22×10¹⁷ |
| 900 | 10¹⁷ | −0.844 | +1040 | +1043 | +1030 | +1032 | +1056 | 4.07×10¹³ |
| 900 | 3×10¹⁷ | −0.759 | +945 | +950 | +935 | +937 | +961 | 1.22×10¹⁴ |
| 900 | 10¹⁸ | −0.666 | +842 | +848 | +832 | +834 | +858 | 4.07×10¹⁴ |
| 900 | 3×10¹⁸ | −0.580 | +748 | +753 | +737 | +739 | +763 | 1.22×10¹⁵ |
| 900 | 10¹⁹ | −0.487 | +644 | +650 | +634 | +636 | +659 | 4.07×10¹⁵ |
| 900 | 3×10¹⁹ | −0.402 | +549 | +555 | +539 | +541 | +565 | 1.22×10¹⁶ |
| 900 | 10²⁰ | −0.308 | +446 | +451 | +435 | +437 | +461 | 4.04×10¹⁶ |
| 900 | 3×10²⁰ | −0.221 | +350 | +355 | +340 | +342 | +367 | 1.19×10¹⁷ |
| 900 | 10²¹ | −0.123 | +245 | +249 | +236 | +238 | +265 | 3.77×10¹⁷ |

With four different tenths of the k-points left out of the fit, the mean S at 300 K and 10¹⁹ holes per cm³ is +546.2, +546.1, +545.8 and +545.8.

With electrons, which are too heavy for band transport, so that these are formal values, BoltzTraP2's sums give the following, with S in μV/K:

| T (K) | Net doping per cm³ | Fermi level into the band (eV) | S xx | S yy | S zz | Mean S | Mean S in the second model | σ/τ (S/(m s)) |
| --- | --- | --- | --- | --- | --- | --- | --- | --- |
| 300 | 10¹⁷ | −0.241 | −1062 | −905 | −947 | −928 | −967 | 1.68×10¹⁴ |
| 300 | 3×10¹⁷ | −0.213 | −970 | −811 | −853 | −833 | −876 | 5.04×10¹⁴ |
| 300 | 10¹⁸ | −0.182 | −869 | −708 | −749 | −730 | −774 | 1.68×10¹⁵ |
| 300 | 3×10¹⁸ | −0.153 | −775 | −613 | −655 | −635 | −680 | 5.04×10¹⁵ |
| 300 | 10¹⁹ | −0.122 | −671 | −509 | −551 | −531 | −577 | 1.68×10¹⁶ |
| 300 | 3×10¹⁹ | −0.093 | −577 | −415 | −456 | −437 | −483 | 5.01×10¹⁶ |
| 300 | 10²⁰ | −0.061 | −473 | −312 | −352 | −332 | −380 | 1.65×10¹⁷ |
| 300 | 3×10²⁰ | −0.031 | −378 | −218 | −255 | −237 | −289 | 4.76×10¹⁷ |
| 300 | 10²¹ | +0.007 | −270 | −122 | −146 | −130 | −203 | 1.36×10¹⁸ |
| 600 | 10¹⁷ | −0.525 | −1144 | −1020 | −995 | −989 | −1173 | 9.43×10¹³ |
| 600 | 3×10¹⁷ | −0.468 | −1053 | −927 | −902 | −896 | −1081 | 2.83×10¹⁴ |
| 600 | 10¹⁸ | −0.406 | −951 | −824 | −798 | −792 | −978 | 9.45×10¹⁴ |
| 600 | 3×10¹⁸ | −0.349 | −858 | −730 | −704 | −698 | −884 | 2.83×10¹⁵ |
| 600 | 10¹⁹ | −0.286 | −754 | −627 | −600 | −594 | −781 | 9.44×10¹⁵ |
| 600 | 3×10¹⁹ | −0.229 | −659 | −532 | −506 | −499 | −686 | 2.82×10¹⁶ |
| 600 | 10²⁰ | −0.167 | −555 | −429 | −402 | −396 | −583 | 9.33×10¹⁶ |
| 600 | 3×10²⁰ | −0.108 | −460 | −338 | −306 | −302 | −490 | 2.72×10¹⁷ |
| 600 | 10²¹ | −0.039 | −354 | −245 | −201 | −200 | −390 | 8.27×10¹⁷ |
| 900 | 10¹⁷ | −0.816 | −1164 | −1101 | −1030 | −1045 | −1177 | 7.82×10¹³ |
| 900 | 3×10¹⁷ | −0.731 | −1072 | −1007 | −937 | −952 | −1084 | 2.35×10¹⁴ |
| 900 | 10¹⁸ | −0.638 | −969 | −904 | −834 | −849 | −980 | 7.85×10¹⁴ |
| 900 | 3×10¹⁸ | −0.552 | −875 | −809 | −739 | −754 | −886 | 2.35×10¹⁵ |
| 900 | 10¹⁹ | −0.459 | −771 | −706 | −636 | −651 | −782 | 7.84×10¹⁵ |
| 900 | 3×10¹⁹ | −0.373 | −676 | −611 | −541 | −556 | −687 | 2.35×10¹⁶ |
| 900 | 10²⁰ | −0.279 | −572 | −508 | −437 | −453 | −583 | 7.80×10¹⁶ |
| 900 | 3×10²⁰ | −0.192 | −477 | −415 | −343 | −359 | −488 | 2.31×10¹⁷ |
| 900 | 10²¹ | −0.091 | −370 | −318 | −239 | −260 | −380 | 7.36×10¹⁷ |

With four different tenths of the k-points left out of the fit, the mean S at 300 K and 10¹⁹ electrons per cm³ is −531.0, −531.0, −531.5 and −530.8.

### Limits

The error bar on a Seebeck coefficient from the bands alone is its largest change when a tenth of the k-points is left out of the fit. That covers the sampling alone, and not the functional or the model. Two of the holes' bands meet within 0.1 eV of the edge. The series rounds such a crossing, which can move the mass by more than its error bar. Two of the electrons' bands meet within 0.1 eV of the edge. The series rounds such a crossing, which can move the mass by more than its error bar. No power factor is given for holes. The holes' conductivity mass is over 3 electron masses, so they would go only about an atomic spacing between collisions, and band transport doesn't describe them. No power factor is given for electrons. The electrons' conductivity mass is over 3 electron masses, so they would go only about an atomic spacing between collisions, and band transport doesn't describe them. The holes are so heavy that they may hop, and the Seebeck coefficient of a band then doesn't apply. The electrons are so heavy that they may hop, and the Seebeck coefficient of a band then doesn't apply. The bands are taken as rigid, and as they are at 0 K. Whether the crystal can be doped so far, or survives these temperatures, isn't decided here.
